# Elastic constants: Os5Pd3, polymorph S1

Os5Pd3 is treated as an alloy, with no charges.

## Elastic constants of Os5Pd3, polymorph S1

The elastic tensor says how hard the crystal is to deform in each way, and so whether it is mechanically stable, how stiff a polycrystal or a film of it would be, and how fast sound travels in it. It is found here by straining the cell a little, relaxing the atoms and reading the stress.

### The set-up

The calculations are in VASP, with the projector augmented-wave method, plane waves up to 600 eV and r²SCAN+rVV10. The cell has 16 atoms, and its k-mesh is 17×17×2, centred on Γ. Since it is treated as a metal, as this cell has no gap at rest in this functional without spin polarisation, the levels are filled by linear tetrahedra, without Blöchl's correction and ignoring SIGMA, and the strains are twice the usual ones. Both lessen the swing of the shear constants with the mesh. There is no spin polarisation or spin–orbit coupling. Every distorted cell keeps that mesh and the same Fourier grids, of which the finer is 40×40×512, so that the errors of the grids cancel between cells. VASP calculates one fixed geometry at a time, which is called a point, and a quasi-Newton optimiser outside it moves the atoms between points, with a first guess at the curvatures that it corrects as it goes. The first point of a run starts from rough orbitals in PBE.

These settings move the minimum a little, so the cell was relaxed again, from where an earlier relaxation had ended, and then the atoms alone. The points' volumes were 227.79, 227.79, 227.79, 227.58, 227.71, 227.71 and 227.71 Å³. A soft crystal's stress depends strongly on where its atoms sit, so the limit on forces is 3 meV/Å, or 6 after eight points. VASP's input for the last of these points was:

```
ENCUT = 600
PREC = Normal
LASPH = True
GGA_COMPAT = False
LMAXMIX = 6
LREAL = False
ISIF = 2
ALGO = Normal
EDIFF = 8e-07
NELM = 100
NELMIN = 5
NBANDS = 149
ISMEAR = -4
SIGMA = 0.03
NGXF = 40
NGYF = 40
NGZF = 512
NGX = 18
NGY = 18
NGZ = 240
AMIX = 0.4
AMIX_MAG = 0.6
BMIX_MAG = 0.3
AMIN = 0.1
METAGGA = R2SCAN
LUSE_VDW = True
IVDW_NL = 2
BPARAM = 11.95
CPARAM = 0.0093
```

The run was last resumed at point 3, which starts the electrons afresh. There they settled in these cycles, whose columns are the step, the energy in eV, its change, the change of the band energy, the number of evaluations, and the residuals of the orbitals and of the density:

```
DAV:   1     0.600255717697E+04    0.60026E+04   -0.18153E+05 50390   0.244E+03
DAV:   2    -0.389482191185E+02   -0.60415E+04   -0.58134E+04 49070   0.102E+03
DAV:   3    -0.787074347518E+03   -0.74813E+03   -0.71187E+03 81200   0.396E+02
DAV:   4    -0.841310462607E+03   -0.54236E+02   -0.51195E+02 82590   0.116E+02
DAV:   5    -0.847402547003E+03   -0.60921E+01   -0.58291E+01 83070   0.248E+01
DAV:   6    -0.848540288624E+03   -0.11377E+01   -0.10925E+01 83920   0.791E+00    0.234E+02
DAV:   7    -0.674394367505E+03    0.17415E+03   -0.71455E+01 69070   0.524E+01    0.202E+02
DAV:   8    -0.794713213621E+03   -0.12032E+03   -0.22953E+02 83700   0.927E+01    0.202E+02
DAV:   9    -0.674746081464E+03    0.11997E+03   -0.33323E+02 72430   0.553E+01    0.118E+02
DAV:  10    -0.674012024864E+03    0.73406E+00   -0.13143E+02 75050   0.442E+01    0.683E+01
DAV:  11    -0.677754811546E+03   -0.37428E+01   -0.54701E+01 69680   0.280E+01    0.335E+01
DAV:  12    -0.673381200528E+03    0.43736E+01   -0.18961E+01 75350   0.166E+01    0.341E+01
DAV:  13    -0.667082315138E+03    0.62989E+01   -0.13160E+01 77300   0.281E+01    0.330E+01
DAV:  14    -0.666472272040E+03    0.61004E+00   -0.64980E+00 77120   0.111E+01    0.276E+01
DAV:  15    -0.665991695209E+03    0.48058E+00   -0.11592E+00 73580   0.482E+00    0.257E+01
DAV:  16    -0.665593989632E+03    0.39771E+00   -0.28280E+00 73290   0.852E+00    0.232E+01
DAV:  17    -0.664274339749E+03    0.13196E+01   -0.69859E+00 68790   0.141E+01    0.124E+01
DAV:  18    -0.665217058589E+03   -0.94272E+00   -0.77773E+00 77290   0.107E+01    0.777E+00
DAV:  19    -0.664747833407E+03    0.46923E+00   -0.89114E-01 71740   0.568E+00    0.752E+00
DAV:  20    -0.664680514564E+03    0.67319E-01   -0.23213E-01 76350   0.260E+00    0.663E+00
DAV:  21    -0.664485542591E+03    0.19497E+00   -0.20163E-01 73340   0.299E+00    0.462E+00
DAV:  22    -0.664257665139E+03    0.22788E+00   -0.38708E-01 75270   0.363E+00    0.308E+00
DAV:  23    -0.664246143971E+03    0.11521E-01   -0.98515E-02 73970   0.183E+00    0.273E+00
DAV:  24    -0.664241666922E+03    0.44770E-02   -0.67233E-02 80300   0.123E+00    0.192E+00
DAV:  25    -0.664235136627E+03    0.65303E-02   -0.89875E-03 70020   0.515E-01    0.163E+00
DAV:  26    -0.664219634905E+03    0.15502E-01   -0.37922E-02 74260   0.113E+00    0.101E+00
DAV:  27    -0.664215071035E+03    0.45639E-02   -0.37787E-02 81290   0.898E-01    0.101E+00
DAV:  28    -0.664215536619E+03   -0.46558E-03   -0.78325E-03 68300   0.393E-01    0.101E+00
DAV:  29    -0.664215232361E+03    0.30426E-03   -0.75260E-04 75790   0.158E-01    0.937E-01
DAV:  30    -0.664214815466E+03    0.41689E-03   -0.15646E-03 69600   0.231E-01    0.788E-01
DAV:  31    -0.664216380052E+03   -0.15646E-02   -0.21602E-02 78050   0.562E-01    0.585E-01
DAV:  32    -0.664214230435E+03    0.21496E-02   -0.37336E-03 72390   0.318E-01    0.435E-01
DAV:  33    -0.664214270533E+03   -0.40098E-04   -0.57510E-04 76510   0.130E-01    0.354E-01
DAV:  34    -0.664213939970E+03    0.33056E-03   -0.51359E-04 61220   0.920E-02    0.279E-01
DAV:  35    -0.664213927076E+03    0.12894E-04   -0.11235E-04 60660   0.655E-02    0.210E-01
DAV:  36    -0.664213904512E+03    0.22564E-04   -0.16371E-04 76810   0.883E-02    0.182E-01
DAV:  37    -0.664213815703E+03    0.88809E-04   -0.12010E-04 62290   0.511E-02    0.116E-01
DAV:  38    -0.664213772246E+03    0.43457E-04   -0.14512E-04 34910   0.509E-02    0.714E-02
DAV:  39    -0.664213775420E+03   -0.31741E-05   -0.51576E-05 55440   0.254E-02    0.536E-02
DAV:  40    -0.664213774138E+03    0.12812E-05   -0.44404E-06 30270   0.159E-02
```

For each point the next listing has VASP's last cycle, its energy in eV and its stress, and then the largest force. The stress is in kbar, in the order xx, yy, zz, xy, yz, zx, and is positive in compression. Below, stresses are multiplied by −0.1, to be in GPa and positive in tension, and are put in the order xx, yy, zz, yz, xz, xy.

```
point 1
DAV:  44    -0.664213774225E+03   -0.17200E-05   -0.36775E-05 49626   0.389E-02
   1 F= -.66421377E+03 E0= -.66421377E+03  d E =0.000000E+00
  in kB     -10.42389   -10.42389   -15.02712     0.00000     0.00000     0.00000
  largest force 49.7 meV/Å
point 2
DAV:  40    -0.664213774125E+03    0.12804E-05   -0.44674E-06 30280   0.159E-02
   1 F= -.66421377E+03 E0= -.66421377E+03  d E =0.000000E+00
  in kB     -11.20315   -11.20315   -15.47791     0.00000     0.00000     0.00000
  largest force 59.9 meV/Å
point 3
DAV:  40    -0.664213774138E+03    0.12812E-05   -0.44404E-06 30270   0.159E-02
   1 F= -.66421377E+03 E0= -.66421377E+03  d E =0.000000E+00
  in kB     -11.20521   -11.20521   -15.47952    -0.00000     0.00000     0.00000
  largest force 59.9 meV/Å
point 4
DAV:  28    -0.664214791078E+03    0.49973E-06   -0.10967E-06 29900   0.637E-03
   1 F= -.66421479E+03 E0= -.66421479E+03  d E =0.000000E+00
  in kB      -9.21093    -9.21093    -9.80712     0.00000     0.00000     0.00000
  largest force 7.0 meV/Å
point 5
DAV:  19    -0.664214788089E+03    0.71627E-06   -0.27087E-06 33140   0.977E-03
   1 F= -.66421479E+03 E0= -.66421479E+03  d E =0.000000E+00
  in kB     -11.07624   -11.07624   -10.67797     0.00000     0.00000    -0.00000
  largest force 4.8 meV/Å
point 6
DAV:  13    -0.664214788225E+03    0.37024E-06   -0.69583E-07 30480   0.692E-03
   1 F= -.66421479E+03 E0= -.66421479E+03  d E =0.000000E+00
  in kB     -11.31374   -11.31374   -10.95600     0.00000     0.00000    -0.00000
  largest force 2.9 meV/Å
point 7
DAV:  13    -0.664214789009E+03    0.31341E-06   -0.57419E-07 30490   0.648E-03
   1 F= -.66421479E+03 E0= -.66421479E+03  d E =0.000000E+00
  in kB     -11.30447   -11.30447   -10.96055     0.00000     0.00000    -0.00000
  largest force 3.8 meV/Å
```

The last point's cell, and its atoms' positions in Å and forces in eV/Å, follow. The atoms are in the order 6 Pd and 10 Os.

```
  volume of cell :      227.71
      direct lattice vectors                 reciprocal lattice vectors
    -2.737374851  0.000000029 -0.000000003    -0.365313507 -0.210913846  0.018998431
     1.368687401 -2.370636175  0.000000001    -0.000000004 -0.421827700  0.009499216
     1.368687401  0.790212039 35.090616737    -0.000000000  0.000000000  0.028497647

 POSITION                                       TOTAL-FORCE (eV/Angst)
 -----------------------------------------------------------------------------------
     -0.00000     -0.00000     25.20020         0.000000      0.000000     -0.001929
      1.36869     -0.79021     20.65237        -0.000000     -0.000000      0.000244
     -0.00000     -1.58042     22.93823         0.000000      0.000000     -0.003779
      1.36869     -0.79021     27.45892        -0.000000     -0.000000      0.001575
     -0.00000     -1.58042     29.73730        -0.000000     -0.000000      0.002010
      1.36869     -0.79021     32.02433         0.000000      0.000000     -0.001874
     -1.36869     -0.79021      7.71871        -0.000000     -0.000000      0.001410
     -0.00000     -1.58042      1.24443        -0.000000      0.000000      0.000032
     -1.36869     -0.79021      3.39913        -0.000000     -0.000000      0.000272
     -0.00000     -1.58042      5.56559        -0.000000     -0.000000      0.000733
     -1.36869     -0.79021     16.33828        -0.000000     -0.000000      0.000340
     -0.00000     -1.58042      9.86366        -0.000000     -0.000000      0.000822
     -1.36869     -0.79021     12.01401        -0.000000     -0.000000      0.001891
     -0.00000     -1.58042     14.18392         0.000000      0.000000     -0.000208
     -0.00000     -1.58042     18.43224         0.000000      0.000000     -0.001926
     -0.00000     -0.00000     34.23651        -0.000000     -0.000000      0.000388
 -----------------------------------------------------------------------------------
    total drift:                               -0.004624      0.001622      0.000106
```

This is the unstrained structure of polymorph S1. Reduced by its symmetry, with the conventional cell in Å and degrees and one atom of each site, it is:

```
R3m; a 2.737, b 2.737, c 105.272, α 90.0, β 90.0, γ 120.0
Pd 3a 0.667 0.333 0.094
Pd 3a 0.333 0.667 0.137
Pd 3a 0.000 0.000 0.115
Pd 3a 0.333 0.667 0.072
Pd 3a 0.000 0.000 0.051
Pd 3a 0.333 0.667 0.029
Os 3a 0.333 0.667 0.260
Os 3a 0.000 0.000 0.322
Os 3a 0.333 0.667 0.301
Os 3a 0.000 0.000 0.280
Os 3a 0.333 0.667 0.178
Os 3a 0.000 0.000 0.240
Os 3a 0.333 0.667 0.219
Os 3a 0.000 0.000 0.199
Os 3a 0.000 0.000 0.158
Os 3a 0.667 0.333 0.008
Pd has 12 neighbours at 2.72–2.78 Å; Os has 12 neighbours at 2.62–2.74 Å.
```

Tensors and directions refer to the frame that has x along b and z along c. In it the conventional cell's vectors, in Å, are:

```
a = -1.3687 2.3706 0.0000
b = 2.7374 0.0000 0.0000
c = 0.0000 0.0000 -105.2719
```

### The strained cells

Hooke's law in Voigt's notation is σ = C ε, where the indices 1 to 6 stand for xx, yy, zz, yz, xz and xy, and a shear is the engineering strain, twice the tensor's entry. The symmetry of this cell leaves 6 independent constants. Each strain gives six stresses, and 2 strains fix them all. Each is taken with both signs, and half the difference of the two stresses is used, which cancels the stress at rest and the term of second order. In each run the first point has the atoms carried along by the strain, and the later ones relax them at a fixed cell.

Strain 1 is ε₃ = 2%, ε₄ = 3%.

```
point 1
DAV:  40    -0.663935022593E+03   -0.33663E-05   -0.16908E-05 63096   0.220E-02
   1 F= -.66393502E+03 E0= -.66393502E+03  d E =0.000000E+00
  in kB     -46.14823   -47.89459  -129.03616     0.00000   -47.83919    -0.00000
  largest force 422.5 meV/Å
point 2
DAV:  40    -0.663935022591E+03   -0.33676E-05   -0.16908E-05 63096   0.220E-02
   1 F= -.66393502E+03 E0= -.66393502E+03  d E =0.000000E+00
  in kB     -46.14823   -47.89459  -129.03616     0.00000   -47.83919    -0.00000
  largest force 422.5 meV/Å
point 3
DAV:  41    -0.664023882297E+03    0.14580E-06   -0.53389E-06 56904   0.158E-02
   1 F= -.66402388E+03 E0= -.66402388E+03  d E =0.000000E+00
  in kB     -42.28224   -44.68916  -105.02368     0.00000   -32.63533    -0.00000
  largest force 74.6 meV/Å
point 4
DAV:  44    -0.664045456420E+03   -0.37534E-05   -0.64607E-06 54180   0.180E-02
   1 F= -.66404546E+03 E0= -.66404546E+03  d E =0.000000E+00
  in kB     -37.02158   -42.62249   -95.35902    -0.00000   -16.11706    -0.00000
  largest force 17.6 meV/Å
point 5
DAV:  46    -0.664045592408E+03    0.17508E-05   -0.22322E-06 55608   0.110E-02
   1 F= -.66404559E+03 E0= -.66404559E+03  d E =0.000000E+00
  in kB     -37.56103   -44.01414   -95.95197    -0.00000   -15.21023    -0.00000
  largest force 5.2 meV/Å
point 6
DAV:  19    -0.664045604664E+03   -0.24085E-06   -0.23817E-06 56640   0.872E-03
   1 F= -.66404560E+03 E0= -.66404560E+03  d E =0.000000E+00
  in kB     -38.53767   -44.91427   -96.83615    -0.00000   -15.33142    -0.00000
  largest force 6.4 meV/Å
point 7
DAV:  37    -0.664032928827E+03    0.69766E-06   -0.12981E-06 58872   0.770E-03
   1 F= -.66403293E+03 E0= -.66403293E+03  d E =0.000000E+00
  in kB     -42.84527   -48.66504  -105.00623    -0.00000   -18.33188    -0.00000
  largest force 141.8 meV/Å
point 8
DAV:  43    -0.664045572202E+03    0.27306E-06   -0.30165E-06 78216   0.790E-03
   1 F= -.66404557E+03 E0= -.66404557E+03  d E =0.000000E+00
  in kB     -38.11724   -44.44890   -96.68929    -0.00000   -15.41865    -0.00000
  largest force 9.2 meV/Å
point 9
DAV:  20    -0.664045597988E+03    0.54925E-06   -0.32114E-06 58656   0.125E-02
   1 F= -.66404560E+03 E0= -.66404560E+03  d E =0.000000E+00
  in kB     -38.41232   -44.83046   -96.83402    -0.00000   -15.39104    -0.00000
  largest force 6.4 meV/Å
point 10
DAV:  21    -0.664045565507E+03   -0.52372E-07   -0.25738E-06 64752   0.971E-03
   1 F= -.66404557E+03 E0= -.66404557E+03  d E =0.000000E+00
  in kB     -38.57485   -44.88750   -96.49868    -0.00000   -15.46452    -0.00000
  largest force 9.6 meV/Å
point 11
DAV:  20    -0.664045608101E+03   -0.14302E-06   -0.15809E-06 55716   0.901E-03
   1 F= -.66404561E+03 E0= -.66404561E+03  d E =0.000000E+00
  in kB     -38.37563   -44.73798   -96.70847    -0.00000   -15.33833    -0.00000
  largest force 2.5 meV/Å
point 12
DAV:  22    -0.664045597738E+03    0.22177E-06   -0.18738E-06 55680   0.787E-03
   1 F= -.66404560E+03 E0= -.66404560E+03  d E =0.000000E+00
  in kB     -38.26412   -44.74747   -96.61163    -0.00000   -15.13232    -0.00000
  largest force 6.2 meV/Å
point 13
DAV:  19    -0.664045611098E+03    0.85325E-07   -0.30591E-06 55824   0.126E-02
   1 F= -.66404561E+03 E0= -.66404561E+03  d E =0.000000E+00
  in kB     -38.52798   -44.95071   -96.81708    -0.00000   -15.33081    -0.00000
  largest force 3.3 meV/Å
point 14
DAV:  15    -0.664045611774E+03    0.45376E-06   -0.30761E-06 70440   0.990E-03
   1 F= -.66404561E+03 E0= -.66404561E+03  d E =0.000000E+00
  in kB     -38.07128   -44.36980   -96.45358    -0.00000   -15.31803    -0.00000
  largest force 2.1 meV/Å
point 15
DAV:  15    -0.664045612155E+03    0.68987E-06   -0.34972E-06 69864   0.108E-02
   1 F= -.66404561E+03 E0= -.66404561E+03  d E =0.000000E+00
  in kB     -38.00035   -44.28401   -96.38599    -0.00000   -15.31675    -0.00000
  largest force 2.4 meV/Å
```

The last point's cell, positions and forces are:

```
  volume of cell :      232.22
      direct lattice vectors                 reciprocal lattice vectors
    -2.737374900  0.000000029 -0.000000003    -0.365313500 -0.211239828  0.021732380
     1.368687425 -2.370636214 -0.035559499    -0.000000004 -0.422060489  0.015519727
     1.368687425  1.316571186 35.804282201    -0.000000000 -0.000419175  0.027945034

 POSITION                                       TOTAL-FORCE (eV/Angst)
 -----------------------------------------------------------------------------------
     -0.00000      0.36998     25.68761        -0.000000      0.000007      0.000994
      1.36869     -0.75194     20.95141         0.000000      0.000416      0.000818
     -0.00000     -1.34621     23.31455        -0.000000     -0.000440      0.000468
      1.36869     -0.27899     28.02096        -0.000000     -0.000105      0.001557
     -0.00000     -0.91145     30.37822        -0.000000     -0.000310      0.000393
      1.36869     -0.06198     32.75301         0.000000      0.000260     -0.000914
     -1.36869     -0.66675      7.87075        -0.000000     -0.000272      0.000245
     -0.00000     -1.39815      1.32014         0.000000      0.000106      0.000534
     -1.36869     -0.62758      3.50763         0.000000      0.000160     -0.000469
     -0.00000     -1.43598      5.68559         0.000000      0.000201     -0.000173
      1.36869     -0.74503     16.57503        -0.000000     -0.000075      0.000071
     -0.00000     -1.47727     10.02404        -0.000000      0.000078      0.001487
     -1.36869     -0.70799     12.20685         0.000000     -0.000194     -0.002442
     -0.00000     -1.51656     14.38776         0.000000      0.000133      0.000155
     -0.00000     -1.55183     18.67404         0.000000      0.000061     -0.001060
     -0.00000      0.72839     35.02148         0.000000     -0.000028     -0.001664
 -----------------------------------------------------------------------------------
    total drift:                                0.001144     -0.000624      0.006204
```

Strain 1 reversed is ε₃ = −2%, ε₄ = −3%.

```
point 1
DAV:  41    -0.663879983792E+03    0.18234E-05   -0.14251E-05 58548   0.241E-02
   1 F= -.66387998E+03 E0= -.66387998E+03  d E =0.000000E+00
  in kB      33.88027    39.29788   139.33099     0.00000    62.98632     0.00000
  largest force 525.8 meV/Å
point 2
DAV:  41    -0.663879983786E+03    0.18314E-05   -0.14251E-05 58548   0.241E-02
   1 F= -.66387998E+03 E0= -.66387998E+03  d E =0.000000E+00
  in kB      33.88028    39.29789   139.33098     0.00000    62.98632     0.00000
  largest force 525.8 meV/Å
point 3
DAV:  54    -0.663970904763E+03    0.78296E-06   -0.61369E-06 69036   0.152E-02
   1 F= -.66397090E+03 E0= -.66397090E+03  d E =0.000000E+00
  in kB      26.47821    32.54264   112.98787     0.00000    43.69674     0.00000
  largest force 58.6 meV/Å
point 4
DAV:  27    -0.663974356050E+03   -0.46573E-07   -0.11665E-06 53940   0.602E-03
   1 F= -.66397436E+03 E0= -.66397436E+03  d E =0.000000E+00
  in kB      26.24296    32.21877   111.43820     0.00000    38.00451     0.00000
  largest force 19.1 meV/Å
point 5
DAV:  18    -0.663974406500E+03    0.71678E-06   -0.62611E-06 57384   0.179E-02
   1 F= -.66397441E+03 E0= -.66397441E+03  d E =0.000000E+00
  in kB      26.13196    31.81309   111.36985     0.00000    37.54622     0.00000
  largest force 4.8 meV/Å
point 6
DAV:  16    -0.663974418597E+03   -0.33940E-06   -0.53546E-06 79512   0.172E-02
   1 F= -.66397442E+03 E0= -.66397442E+03  d E =0.000000E+00
  in kB      26.41982    31.90371   111.38402     0.00000    37.56979     0.00000
  largest force 6.6 meV/Å
point 7
DAV:  39    -0.663961441043E+03    0.56961E-06   -0.25626E-06 63948   0.941E-03
   1 F= -.66396144E+03 E0= -.66396144E+03  d E =0.000000E+00
  in kB      29.71841    28.89278   112.03633    -0.00000    39.27821     0.00000
  largest force 131.6 meV/Å
point 8
DAV:  35    -0.663974385740E+03    0.19596E-06   -0.75382E-07 55812   0.584E-03
   1 F= -.66397439E+03 E0= -.66397439E+03  d E =0.000000E+00
  in kB      26.82870    31.94113   111.42892     0.00000    37.68061     0.00000
  largest force 10.6 meV/Å
point 9
DAV:  16    -0.663974422713E+03    0.58384E-06   -0.45714E-06 87348   0.174E-02
   1 F= -.66397442E+03 E0= -.66397442E+03  d E =0.000000E+00
  in kB      26.41742    31.80598   111.34322     0.00000    37.73101     0.00000
  largest force 3.4 meV/Å
point 10
DAV:  19    -0.663974415965E+03   -0.15277E-06   -0.38727E-06 64740   0.154E-02
   1 F= -.66397442E+03 E0= -.66397442E+03  d E =0.000000E+00
  in kB      25.90137    31.53241   111.01879     0.00000    37.73197     0.00000
  largest force 4.6 meV/Å
point 11
DAV:  15    -0.663974414092E+03    0.26401E-06   -0.19908E-06 56700   0.111E-02
   1 F= -.66397441E+03 E0= -.66397441E+03  d E =0.000000E+00
  in kB      26.58722    32.14822   111.50370     0.00000    37.71260     0.00000
  largest force 3.2 meV/Å
point 12
DAV:  15    -0.663974414591E+03    0.40590E-06   -0.28120E-06 61008   0.112E-02
   1 F= -.66397441E+03 E0= -.66397441E+03  d E =0.000000E+00
  in kB      26.73942    32.29041   111.62039     0.00000    37.71053     0.00000
  largest force 3.6 meV/Å
point 13
DAV:  15    -0.663974414540E+03    0.44927E-06   -0.27878E-06 58092   0.117E-02
   1 F= -.66397441E+03 E0= -.66397441E+03  d E =0.000000E+00
  in kB      26.71171    32.26607   111.63409     0.00000    37.71261     0.00000
  largest force 3.4 meV/Å
```

The last point's cell, positions and forces are:

```
  volume of cell :      223.11
      direct lattice vectors                 reciprocal lattice vectors
    -2.737374900  0.000000029 -0.000000002    -0.365313500 -0.210671419  0.016161591
     1.368687425 -2.370636214  0.035559501    -0.000000004 -0.421779134  0.003237273
     1.368687425  0.263852686 34.376951201    -0.000000000  0.000436288  0.029085909

 POSITION                                       TOTAL-FORCE (eV/Angst)
 -----------------------------------------------------------------------------------
     -0.00000     -0.34053     24.71000         0.000000      0.001860     -0.001596
      1.36869     -0.93823     20.31826        -0.000000     -0.002318     -0.001217
     -0.00000     -1.83328     22.54498         0.000000      0.002502      0.000642
      1.36869     -1.22128     26.90870         0.000000      0.000641     -0.002996
     -0.00000     -2.09916     29.12135        -0.000000     -0.000292      0.000045
      1.36869     -1.45240     31.32915         0.000000      0.000339      0.003361
     -1.36869     -0.92681      7.56791        -0.000000     -0.000482     -0.000347
     -0.00000     -1.73460      1.19020        -0.000000      0.000075      0.001030
     -1.36869     -0.93858      3.30524        -0.000000     -0.000946      0.002232
     -0.00000     -1.72353      5.45421         0.000000      0.000130     -0.001383
     -1.36869     -0.90310     16.07678        -0.000000     -0.000127     -0.000224
     -0.00000     -1.70968      9.69818        -0.000000     -0.000273      0.002823
     -1.36869     -0.91288     11.80973        -0.000000     -0.000664      0.000854
     -0.00000     -1.69806     13.96132         0.000000      0.000483     -0.002488
     -0.00000     -1.68840     18.15957        -0.000000     -0.000462      0.000707
     -0.00000     -0.68906     33.48103        -0.000000     -0.000464     -0.001444
 -----------------------------------------------------------------------------------
    total drift:                                0.000512      0.000292      0.001969
```

Strain 2 is ε₁ = 2%.

```
point 1
DAV:  56    -0.664055646826E+03   -0.35334E-05   -0.14246E-05 68844   0.167E-02
   1 F= -.66405565E+03 E0= -.66405565E+03  d E =0.000000E+00
  in kB    -119.06395   -51.76717   -49.43207    -0.00000     1.04662     0.00000
  largest force 105.7 meV/Å
point 2
DAV:  56    -0.664055646835E+03   -0.35386E-05   -0.14249E-05 68844   0.167E-02
   1 F= -.66405565E+03 E0= -.66405565E+03  d E =0.000000E+00
  in kB    -119.06399   -51.76719   -49.43207    -0.00000     1.04662     0.00000
  largest force 105.7 meV/Å
point 3
DAV:  35    -0.664059798380E+03    0.46314E-06   -0.10252E-06 55644   0.599E-03
   1 F= -.66405980E+03 E0= -.66405980E+03  d E =0.000000E+00
  in kB    -116.25837   -52.43302   -44.39174    -0.00000     2.26302     0.00000
  largest force 8.7 meV/Å
point 4
DAV:  21    -0.664059834777E+03   -0.44374E-06   -0.86904E-07 55056   0.594E-03
   1 F= -.66405983E+03 E0= -.66405983E+03  d E =0.000000E+00
  in kB    -116.71329   -53.09105   -44.41364    -0.00000     2.00273     0.00000
  largest force 3.9 meV/Å
point 5
DAV:  28    -0.664058520504E+03    0.60656E-06   -0.18322E-06 57240   0.641E-03
   1 F= -.66405852E+03 E0= -.66405852E+03  d E =0.000000E+00
  in kB    -115.70891   -52.03199   -41.91127    -0.00000    -0.30709     0.00000
  largest force 38.4 meV/Å
point 6
DAV:  23    -0.664059822489E+03    0.50724E-06   -0.33062E-06 56076   0.114E-02
   1 F= -.66405982E+03 E0= -.66405982E+03  d E =0.000000E+00
  in kB    -116.33080   -52.36846   -44.32403    -0.00000     1.73267     0.00000
  largest force 4.5 meV/Å
point 7
DAV:  18    -0.664059827645E+03    0.10027E-06   -0.11852E-06 53436   0.784E-03
   1 F= -.66405983E+03 E0= -.66405983E+03  d E =0.000000E+00
  in kB    -116.50187   -52.62990   -44.21866    -0.00000     1.83590     0.00000
  largest force 3.4 meV/Å
point 8
DAV:  24    -0.664059328080E+03    0.67630E-06   -0.22408E-06 55116   0.113E-02
   1 F= -.66405933E+03 E0= -.66405933E+03  d E =0.000000E+00
  in kB    -116.66105   -52.97305   -45.47008    -0.00000     3.39816     0.00000
  largest force 23.9 meV/Å
point 9
DAV:  27    -0.664059829282E+03    0.26615E-06   -0.83093E-07 56244   0.495E-03
   1 F= -.66405983E+03 E0= -.66405983E+03  d E =0.000000E+00
  in kB    -116.66135   -52.82054   -44.51537    -0.00000     2.12652     0.00000
  largest force 4.1 meV/Å
point 10
DAV:  19    -0.664059833332E+03    0.10502E-06   -0.18979E-06 55680   0.719E-03
   1 F= -.66405983E+03 E0= -.66405983E+03  d E =0.000000E+00
  in kB    -116.55311   -52.71276   -44.29135    -0.00000     2.03129     0.00000
  largest force 3.0 meV/Å
point 11
DAV:  14    -0.664059833238E+03    0.27350E-07   -0.88497E-07 54540   0.564E-03
   1 F= -.66405983E+03 E0= -.66405983E+03  d E =0.000000E+00
  in kB    -116.64689   -52.82502   -44.44930    -0.00000     2.02898     0.00000
  largest force 1.9 meV/Å
point 12
DAV:  70    -0.664059854630E+03    0.27653E-05   -0.19308E-06 51444   0.921E-03
   1 F= -.66405985E+03 E0= -.66405985E+03  d E =0.000000E+00
  in kB    -117.56111   -53.70909   -45.15293    -0.00000     2.04286     0.00000
  largest force 8.8 meV/Å
point 13
DAV:  49    -0.664059836158E+03    0.39404E-05   -0.15340E-05 83400   0.270E-02
   1 F= -.66405984E+03 E0= -.66405984E+03  d E =0.000000E+00
  in kB    -118.40142   -54.51022   -45.58096    -0.00000     2.01431     0.00000
  largest force 9.5 meV/Å
point 14
DAV:  56    -0.664059849906E+03   -0.36758E-05   -0.36836E-06 51780   0.143E-02
   1 F= -.66405985E+03 E0= -.66405985E+03  d E =0.000000E+00
  in kB    -115.65190   -51.76085   -43.51925    -0.00000     1.96799     0.00000
  largest force 5.6 meV/Å
point 15
DAV:  19    -0.664059820442E+03    0.89422E-07   -0.29072E-06 55248   0.121E-02
   1 F= -.66405982E+03 E0= -.66405982E+03  d E =0.000000E+00
  in kB    -116.74976   -52.91977   -44.77297    -0.00000     2.01780     0.00000
  largest force 6.8 meV/Å
point 16
DAV:  16    -0.664059826432E+03    0.87901E-07   -0.19750E-06 56208   0.106E-02
   1 F= -.66405983E+03 E0= -.66405983E+03  d E =0.000000E+00
  in kB    -116.76626   -52.90478   -44.71547    -0.00000     2.03163     0.00000
  largest force 3.7 meV/Å
point 17
DAV:  30    -0.664046822584E+03    0.47903E-06   -0.92099E-07 56208   0.550E-03
   1 F= -.66404682E+03 E0= -.66404682E+03  d E =0.000000E+00
  in kB    -116.39630   -53.47881   -44.49338    -0.00000     3.72025     0.00000
  largest force 246.8 meV/Å
point 18
DAV:  34    -0.664059821637E+03    0.25255E-06   -0.39146E-06 85296   0.953E-03
   1 F= -.66405982E+03 E0= -.66405982E+03  d E =0.000000E+00
  in kB    -116.33010   -52.56894   -44.23995    -0.00000     2.07937     0.00000
  largest force 4.9 meV/Å
point 19
DAV:  14    -0.664059821041E+03    0.21131E-06   -0.15982E-06 52980   0.841E-03
   1 F= -.66405982E+03 E0= -.66405982E+03  d E =0.000000E+00
  in kB    -116.42959   -52.62446   -44.36338    -0.00000     2.08779     0.00000
  largest force 4.1 meV/Å
point 20
DAV:  14    -0.664059820934E+03    0.72723E-07   -0.10618E-06 52188   0.684E-03
   1 F= -.66405982E+03 E0= -.66405982E+03  d E =0.000000E+00
  in kB    -116.39779   -52.59458   -44.35023    -0.00000     2.08778     0.00000
  largest force 4.0 meV/Å
```

The last point's cell, positions and forces are:

```
  volume of cell :      232.27
      direct lattice vectors                 reciprocal lattice vectors
    -2.792122400 -0.000000000  0.000000000    -0.358150488 -0.210913847  0.018998431
     1.396061200 -2.370636200  0.000000000     0.000000000 -0.421827693  0.009499215
     1.396061200  0.790212000 35.090616700     0.000000000  0.000000000  0.028497647

 POSITION                                       TOTAL-FORCE (eV/Angst)
 -----------------------------------------------------------------------------------
     -0.00000      0.00979     25.19900        -0.000000      0.000780      0.002380
      1.39606     -0.81599     20.63682         0.000000      0.000187     -0.001838
     -0.00000     -1.59198     22.93139         0.000000      0.000638     -0.003649
      1.39606     -0.75990     27.46349         0.000000     -0.000093     -0.003669
     -0.00000     -1.52887     29.74650         0.000000     -0.000391     -0.000919
      1.39606     -0.78193     32.04036        -0.000000     -0.000464      0.003982
     -1.39606     -0.79700      7.71862        -0.000000      0.000146      0.000944
     -0.00000     -1.57506      1.25376         0.000000     -0.000332     -0.000189
     -1.39606     -0.79085      3.40621         0.000000      0.000035     -0.000136
      0.00000     -1.57751      5.56962        -0.000000     -0.000382      0.000124
     -1.39606     -0.80852     16.32795         0.000000      0.000184     -0.002063
     -0.00000     -1.58546      9.86192        -0.000000     -0.000281      0.001427
     -1.39606     -0.80536     12.00850        -0.000000      0.000277      0.001866
      0.00000     -1.59248     14.17531        -0.000000     -0.000151     -0.000266
     -0.00000     -1.59097     18.41647        -0.000000     -0.000152      0.001941
     -0.00000     -0.00237     34.25189        -0.000000     -0.000002      0.000065
 -----------------------------------------------------------------------------------
    total drift:                               -0.001577     -0.000718      0.003144
```

Strain 2 reversed is ε₁ = −2%.

```
point 1
DAV:  42    -0.664032232654E+03    0.24089E-05   -0.19832E-05 68184   0.267E-02
   1 F= -.66403223E+03 E0= -.66403223E+03  d E =0.000000E+00
  in kB     119.90735    31.14531    29.06088    -0.00000    -1.14460    -0.00000
  largest force 95.3 meV/Å
point 2
DAV:  40    -0.664036439892E+03    0.44031E-06   -0.19256E-05 59832   0.262E-02
   1 F= -.66403644E+03 E0= -.66403644E+03  d E =0.000000E+00
  in kB     118.12478    33.91458    24.68043    -0.00000    -2.38384    -0.00000
  largest force 21.5 meV/Å
point 3
DAV:  37    -0.664036470418E+03   -0.32121E-05   -0.22244E-05 66300   0.282E-02
   1 F= -.66403647E+03 E0= -.66403647E+03  d E =0.000000E+00
  in kB     117.40879    33.12055    24.55194    -0.00000    -2.19415    -0.00000
  largest force 58.5 meV/Å
point 4
DAV:  21    -0.664036241384E+03    0.53777E-06   -0.37312E-06 59256   0.111E-02
   1 F= -.66403624E+03 E0= -.66403624E+03  d E =0.000000E+00
  in kB     118.81269    34.69493    24.48508    -0.00000    -2.09301    -0.00000
  largest force 43.7 meV/Å
point 5
DAV:  21    -0.664036459385E+03    0.32927E-06   -0.17865E-06 56280   0.106E-02
   1 F= -.66403646E+03 E0= -.66403646E+03  d E =0.000000E+00
  in kB     118.69948    34.49834    25.61633    -0.00000    -2.06113    -0.00000
  largest force 13.6 meV/Å
point 6
DAV:  16    -0.664036475886E+03    0.68450E-06   -0.42356E-06 55752   0.127E-02
   1 F= -.66403648E+03 E0= -.66403648E+03  d E =0.000000E+00
  in kB     119.13611    34.99725    25.57511    -0.00000    -2.09080    -0.00000
  largest force 8.1 meV/Å
point 7
DAV:  22    -0.664036150584E+03   -0.16698E-06   -0.19888E-06 58548   0.957E-03
   1 F= -.66403615E+03 E0= -.66403615E+03  d E =0.000000E+00
  in kB     118.40075    34.43123    23.67767    -0.00000    -2.38845    -0.00000
  largest force 39.2 meV/Å
point 8
DAV:  21    -0.664036468050E+03   -0.45930E-06   -0.24519E-06 69072   0.108E-02
   1 F= -.66403647E+03 E0= -.66403647E+03  d E =0.000000E+00
  in kB     118.95343    34.88617    25.38027    -0.00000    -2.20583    -0.00000
  largest force 4.4 meV/Å
point 9
DAV:  16    -0.664036473933E+03    0.28154E-06   -0.24669E-06 56436   0.102E-02
   1 F= -.66403647E+03 E0= -.66403647E+03  d E =0.000000E+00
  in kB     118.65835    34.52501    25.17163    -0.00000    -2.21116    -0.00000
  largest force 8.4 meV/Å
point 10
DAV:  21    -0.664036366629E+03    0.39195E-06   -0.40581E-06 68712   0.107E-02
   1 F= -.66403637E+03 E0= -.66403637E+03  d E =0.000000E+00
  in kB     119.04405    34.94708    26.09935    -0.00000    -2.26312    -0.00000
  largest force 20.8 meV/Å
point 11
DAV:  18    -0.664036472002E+03    0.46795E-06   -0.39273E-06 58260   0.144E-02
   1 F= -.66403647E+03 E0= -.66403647E+03  d E =0.000000E+00
  in kB     118.76108    34.73947    25.49299    -0.00000    -2.15560    -0.00000
  largest force 7.1 meV/Å
point 12
DAV:  15    -0.664036476322E+03    0.63967E-06   -0.52475E-06 60012   0.165E-02
   1 F= -.66403648E+03 E0= -.66403648E+03  d E =0.000000E+00
  in kB     119.02389    34.90380    25.62442    -0.00000    -2.14893    -0.00000
  largest force 8.0 meV/Å
point 13
DAV:  20    -0.664036405590E+03   -0.15215E-06   -0.32445E-06 56580   0.112E-02
   1 F= -.66403641E+03 E0= -.66403641E+03  d E =0.000000E+00
  in kB     118.79715    34.65789    25.14660    -0.00000    -2.29833    -0.00000
  largest force 15.1 meV/Å
point 14
DAV:  19    -0.664036474464E+03    0.61178E-06   -0.47640E-06 62484   0.115E-02
   1 F= -.66403647E+03 E0= -.66403647E+03  d E =0.000000E+00
  in kB     118.69708    34.61819    25.29099    -0.00000    -2.13757    -0.00000
  largest force 4.4 meV/Å
point 15
DAV:  14    -0.664036473576E+03    0.17693E-06   -0.95680E-07 53808   0.652E-03
   1 F= -.66403647E+03 E0= -.66403647E+03  d E =0.000000E+00
  in kB     118.98214    34.80186    25.41988    -0.00000    -2.13811    -0.00000
  largest force 3.8 meV/Å
point 16
DAV:  14    -0.664036473604E+03    0.10895E-06   -0.82743E-07 54096   0.620E-03
   1 F= -.66403647E+03 E0= -.66403647E+03  d E =0.000000E+00
  in kB     118.98217    34.79796    25.41597    -0.00000    -2.13790    -0.00000
  largest force 4.0 meV/Å
```

The last point's cell, positions and forces are:

```
  volume of cell :      223.16
      direct lattice vectors                 reciprocal lattice vectors
    -2.682627400  0.000000000 -0.000000000    -0.372768876 -0.210913847  0.018998431
     1.341313700 -2.370636200 -0.000000000    -0.000000000 -0.421827693  0.009499215
     1.341313700  0.790212000 35.090616700    -0.000000000 -0.000000000  0.028497647

 POSITION                                       TOTAL-FORCE (eV/Angst)
 -----------------------------------------------------------------------------------
     -0.00000     -0.01367     25.20343         0.000000     -0.000589      0.001031
      1.34131     -0.76254     20.66801         0.000000      0.000166     -0.000479
      0.00000     -1.57260     22.94620        -0.000000     -0.000793     -0.002717
      1.34131     -0.82091     27.45823        -0.000000      0.000383     -0.004000
     -0.00000     -1.63200     29.73059        -0.000000      0.000368     -0.001606
      1.34131     -0.79757     32.00867        -0.000000      0.000407      0.002217
     -1.34131     -0.78228      7.71608         0.000000     -0.000163      0.001743
      0.00000     -1.58471      1.23441         0.000000      0.000164      0.000179
     -1.34131     -0.78810      3.39232         0.000000     -0.000159      0.003986
     -0.00000     -1.58301      5.56147         0.000000      0.000053     -0.000050
     -1.34131     -0.77168     16.34753        -0.000000     -0.000104     -0.000894
      0.00000     -1.57542      9.86564         0.000000      0.000121     -0.000519
     -1.34131     -0.77443     12.01738         0.000000     -0.000124     -0.000226
     -0.00000     -1.56881     14.18971         0.000000      0.000069     -0.000417
     -0.00000     -1.57059     18.44511         0.000000      0.000208      0.001926
     -0.00000      0.00387     34.22304         0.000000     -0.000007     -0.000172
 -----------------------------------------------------------------------------------
    total drift:                               -0.000987      0.000591      0.001401
```

### From the stresses to their changes

With a finite basis, VASP's normal stresses carry an offset, which its energies don't, and which falls as one over the volume. It can be read from any strain that changes the volume, provided that both its cells settled and stayed in the same state. Between the two signs, Simpson's rule gives the work per volume as (σ₊ + 4σ₀ + σ₋)·ε/3, and the excess of that over the rise in energy per volume, divided by the change in relative volume, is the offset.

| strain | work (MPa) | rise in energy (MPa) | change in relative volume | offset (GPa) |
| --- | --- | --- | --- | --- |
| 1 | -3.33 | -50.09 | 0.040 | 1.169 |
| 2 | 28.42 | -16.43 | 0.040 | 1.121 |

Their median, 1.145 GPa, times the unstrained volume over the cell's own, is taken off every normal stress from here on. The values span 0.048 GPa. That leaves the unstrained cell with a stress of -0.015 -0.015 -0.049 0.000 0.000 0.000 GPa.

Strain 1. Less the offset, the relaxed stress is 2.677 3.305 8.516 1.532 0.000 0.000 GPa, and the opposite strain's -3.840 -4.395 -12.332 -3.771 0.000 0.000. Half their difference is 3.259 3.850 10.424 2.651 0.000 0.000 GPa. From the first points, with the atoms clamped, it is 4.024 4.383 13.441 5.541 0.000 0.000 GPa. The atoms relaxed away from where the strain put them. Taking half the difference between the two signs, the root mean square and the largest shift of each element are, in mÅ: Pd 157.9 and 232.6; Os 140.6 and 225.9.

Strain 2. Less the offset, the relaxed stress is 10.517 4.137 3.312 -0.209 0.000 0.000 GPa, and the opposite strain's -13.067 -4.648 -3.710 0.214 0.000 0.000. Half their difference is 11.792 4.393 3.511 -0.211 0.000 0.000 GPa. From the first points, with the atoms clamped, it is 11.971 4.169 3.948 -0.110 0.000 0.000 GPa. The atoms relaxed away from where the strain put them. Taking half the difference between the two signs, the root mean square and the largest shift of each element are, in mÅ: Pd 29.5 and 52.2; Os 13.0 and 20.9.

### Checks

The energies give a second estimate of each strain's stiffness, ε·Cε/|ε|², which owes nothing to the stresses. It can be much noisier, since the number of plane waves changes in steps with the cell, and so is only a check against gross errors. The sag is the work done on a cell, by the trapezoid rule, less its rise in energy, as a mean over the two signs. It is near zero if the response is linear, and large if the atoms or electrons fell into another state.

| strain | stiffness from the stresses (GPa) | from the energies (GPa) | mean sag (meV/atom) | largest shift of an atom (mÅ) | largest stress that the fit misses (GPa) |
| --- | --- | --- | --- | --- | --- |
| 1 | 221.6 | 221.7 | -0.006 | 290.1 | 0.018 |
| 2 | 589.6 | 586.2 | 0.060 | 52.4 | 0.029 |

### The tensor

A least-squares fit of a tensor with the crystal's symmetry to all these stresses has 2 to spare. It leaves at most 1.44 GPa unexplained in a constant, and a standard deviation of 1.33 GPa. With the atoms relaxed it is, in GPa:

```
   589.6    219.6    177.0    -10.0      0.0      0.0
   219.6    589.6    177.0     10.0      0.0      0.0
   177.0    177.0    521.2      0.0      0.0      0.0
   -10.0     10.0      0.0     88.4      0.0      0.0
     0.0      0.0      0.0      0.0     88.4    -10.0
     0.0      0.0      0.0      0.0    -10.0    185.0
```

With the atoms clamped it is:

```
   598.6    208.4    205.9     -5.9      0.0      0.0
   208.4    598.6    205.9      5.9      0.0      0.0
   205.9    205.9    672.1      0.0      0.0      0.0
    -5.9      5.9      0.0    184.7      0.0      0.0
     0.0      0.0      0.0      0.0    184.7     -5.9
     0.0      0.0      0.0      0.0     -5.9    195.1
```

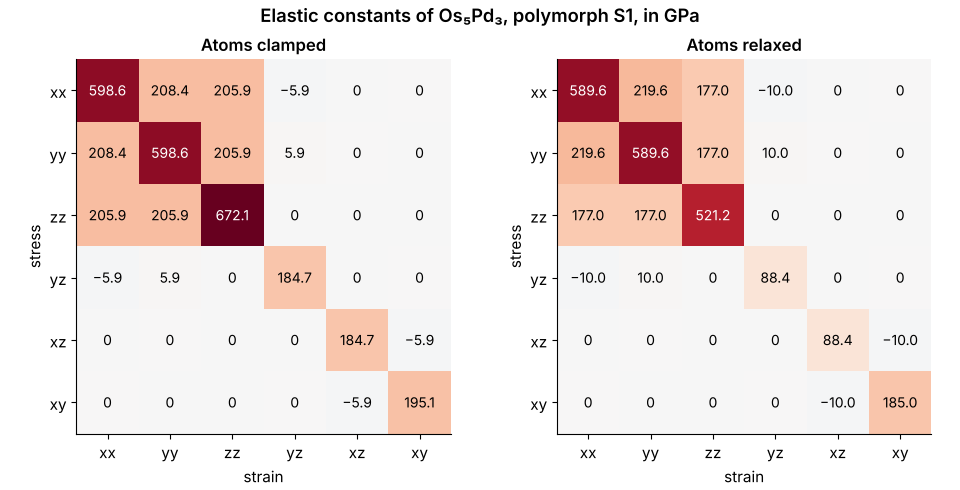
The elastic constants of polymorph S1 in GPa, with the atoms carried along by the strain (left) and after they relax (right). The atoms' own relaxation lowers the six diagonal constants by 1 to 52%.

The error bar of a constant is taken as the root of the summed squares of the fit's scatter, which is √(1.33²) = 1.33 GPa. It covers those alone, as far as the runs here test them. It leaves out the k-mesh, which wasn't tested, the cutoff, the Fourier grids, the limit on forces, the stress left in the unstrained cell, the functional's error and the effect of temperature.

A crystal is mechanically stable if every strain costs energy, which needs all six eigenvalues to be positive in Kelvin's form, where each shear's row and column is multiplied by √2. They are 174.7, 174.7, 372.0, 372.0, 376.4 and 954.0 GPa. It is mechanically stable, since the tensor's least eigenvalue is 174.7 GPa, for a strain in the proportions ε₁ = 0.05, ε₂ = −0.05, ε₄ = 1. This tests uniform strains only. The atoms relax within each strained cell's own size and symmetry, so an unstable vibration need not show.

The run at half the strain did not settle, so the strain's size wasn't tested, and the error bars lack that part.

A strain moves atoms by up to 0.29 Å, and one pair of cells lies 0.06 meV per atom below what a linear response would give, so the softer constants may depend on the strain's size.

### A polycrystal's moduli

The compliance is the tensor's inverse. In 1/TPa it is:

```
    2.09    -0.63    -0.49     0.31     0.00     0.00
   -0.63     2.09    -0.49    -0.31     0.00     0.00
   -0.49    -0.49     2.25     0.00     0.00     0.00
    0.31    -0.31     0.00    11.38     0.00     0.00
    0.00     0.00     0.00     0.00    11.38     0.61
    0.00     0.00     0.00     0.00     0.61     5.44
```

Voigt's bound gives every grain the same strain. With A = C₁₁ + C₂₂ + C₃₃ = 1700.4, B = C₁₂ + C₁₃ + C₂₃ = 573.6 and D = C₄₄ + C₅₅ + C₆₆ = 361.7 GPa, the bulk modulus is (A + 2B)/9 = 316.4 GPa and the shear modulus (A − B + 3D)/15 = 147.5 GPa. Reuss's bound gives every grain the same stress. The same sums of the compliance are A′ = 6.42, B′ = -1.62 and D′ = 28.21 per TPa, so the bulk modulus is 1/(A′ + 2B′) = 314.0 GPa and the shear modulus 15/(4A′ − 4B′ + 3D′) = 128.4 GPa.

Hill's means of the two bounds are K = 315.2 GPa and G = 137.9 GPa. Young's modulus is then 9KG/(3K + G) = 361.2 GPa, and Poisson's ratio (3K − 2G)/(6K + 2G) = 0.309. The universal index of anisotropy comes from the ratios of the bounds, as 5 × 147.467/128.427 + 316.406/314.011 − 6 = 0.75, where an isotropic solid has 0.

Pugh's ratio K/G is 2.29. The larger it is, the more easily the crystal shears for its resistance to compression.

### How it depends on direction

Written with four indices, C_ijkl is the entry of Voigt's matrix, and S_ijkl is that of the compliance above, halved for each of its two pairs of indices that is a shear. Along a unit vector n, Young's modulus is 1/(S_ijkl n_i n_j n_k n_l), and the linear compressibility, by which a pressure shortens that direction, is S_ijkk n_i n_j. The shear modulus and Poisson's ratio also depend on a second direction at right angles, so the table has their ranges. The squares of the three sound speeds are the eigenvalues of C_ijkl n_j n_l over the density. The directions are those of the conventional cell.

| direction | Young's modulus (GPa) | linear compressibility (1/TPa) | shear modulus (GPa) | Poisson's ratio | sound speeds (km/s) |
| --- | --- | --- | --- | --- | --- |
| [1 0 0] | 479.5 | 0.96 | 87.4 to 186.0 | 0.19 to 0.35 | 2.17, 3.17, 5.64 |
| [0 0 1] | 443.8 | 1.27 | 87.8 | 0.22 | 2.18, 2.18, 5.30 |
| [1 −1 0] | 479.5 | 0.96 | 87.8 to 183.9 | 0.24 to 0.30 | 2.18, 3.16, 5.64 |
| [1 0 1] | 443.0 | 1.27 | 87.7 to 88.2 | 0.22 | 2.18, 2.19, 5.30 |
| [1 −1 1] | 441.4 | 1.27 | 87.5 to 88.7 | 0.21 to 0.23 | 2.18, 2.20, 5.30 |
| [1 −1 −1] | 441.4 | 1.27 | 87.8 to 88.4 | 0.22 | 2.18, 2.20, 5.30 |

Over all directions, given as Cartesian unit vectors, Young's modulus runs from 260.5 GPa along (-0.62, 0.36, 0.70) to 483.0 GPa along (0.00, 1.00, 0.05), and the linear compressibility runs from 0.96 per TPa along (0.19, 0.98, 0.00) to 1.27 per TPa along (0.00, 0.00, 1.00). The shear modulus runs from 87.4 to 188.4 GPa, and Poisson's ratio from 0.11 to 0.57.

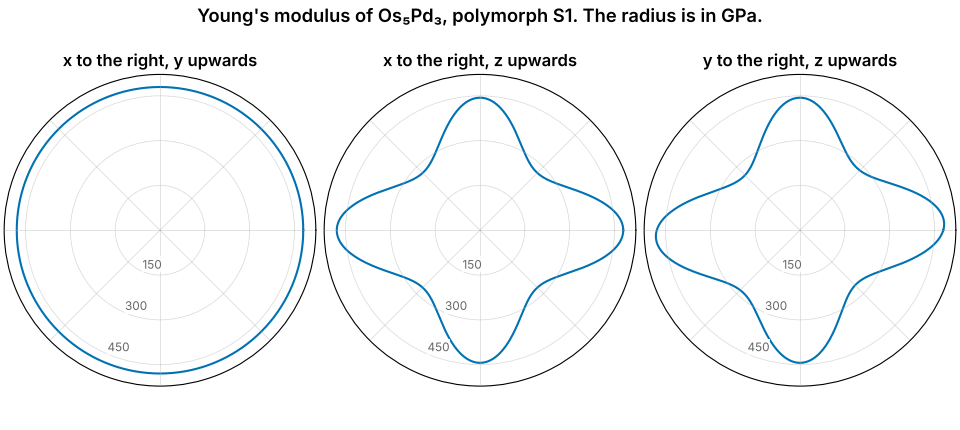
Young's modulus of polymorph S1 along each direction in the three Cartesian planes. An isotropic solid would give three equal circles. Over all directions, in these planes or not, it runs from 260.5 to 483.0 GPa.

### Sound and the Debye temperature

With the standard atomic masses, the cell's 2540.82 u in 227.71 Å³ make a density ρ of 18.528 g/cm³. In a polycrystal the longitudinal speed is √((K + 4G/3)/ρ) = 5.190 km/s and the transverse √(G/ρ) = 2.729 km/s. With these as v_l and v_t, Debye's mean speed is v = [(2/v_t³ + 1/v_l³)/3]^(−1/3) = 3.051 km/s. Averaging the single crystal's own 1/v³ over directions gives 3.015 km/s instead. With 16 atoms in the cell, Debye's wave number is k_D = (6π² N/V)^(1/3) = 1.6084 per Å, and the Debye temperature is ħ k_D v/k_B = 375 K. It governs the lattice's heat capacity at low temperatures, and ignores the optical branches.

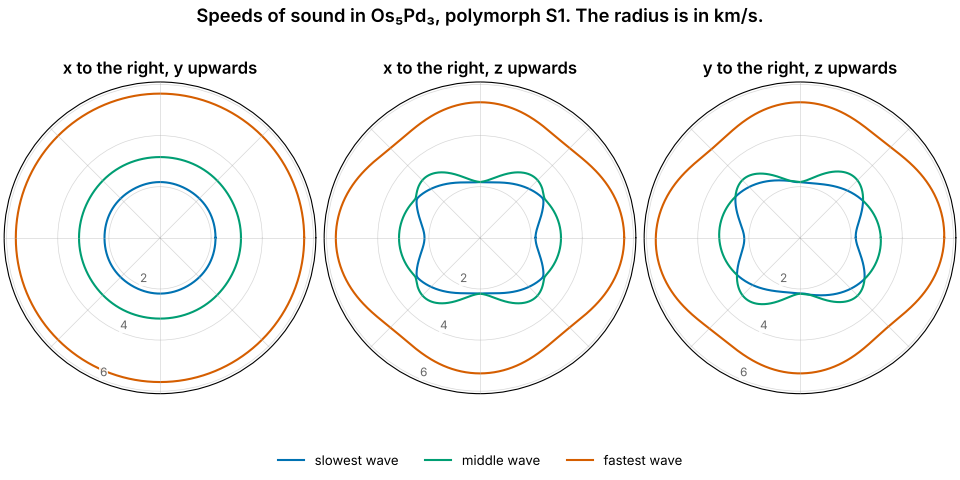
The phase speeds of the three sound waves of polymorph S1 along each direction in the three Cartesian planes. In these planes the slowest falls to 2.17 km/s, and the fastest reaches 5.65 km/s.

For error bars, the working above was repeated on 1,000 tensors. In each, every independent constant was shifted by a Gaussian draw with a standard deviation of 1.33 GPa. Half the range that holds the middle 68% of the results gives K = 315.2 ± 0.8 GPa, G = 137.9 ± 0.9 GPa, a Young's modulus of 361.2 ± 2.0 GPa, a Poisson's ratio of 0.309 ± 0.001, a longitudinal speed of 5.19 ± 0.01 km/s, a transverse speed of 2.73 ± 0.01 km/s and a Debye temperature of 375 ± 1 K. These leave out the uncertainty of Hill's mean itself, which the bounds put within ±1.2 GPa for K and ±9.5 GPa for G.

### Films

A film that is held to a substrate has an equal strain e in its plane and no stress on its faces. Its energy per volume is M e², where M is the plane's biaxial modulus, and its strain along the normal is proportional to e. The tensor gives these for the low-index planes:

| plane | biaxial modulus (GPa) | normal strain over e | energy at a misfit of 2% (meV/atom) |
| --- | --- | --- | --- |
| (1 0 0) | 597.4 | -0.68 | 21.2 |
| (0 0 1) | 689.0 | -0.68 | 24.5 |
| (1 1 0) | 599.0 | -0.67 | 21.3 |
| (1 0 1) | 594.5 | -0.68 | 21.1 |
| (1 0 −1) | 599.4 | -0.67 | 21.3 |
| (1 1 1) | 598.8 | -0.67 | 21.3 |

### How far to trust it

These are the constants of a perfect crystal at 0 K without vibrations. Warming usually softens a crystal, and pores soften a polycrystal much more. No error bar here covers the functional's own error.
